# Thermal conductivity of the lattice: CsNa5O3, polymorph S1

The DFT runs are in VASP (r²SCAN+rVV10).

The nominal charges in CsNa5O3 are Cs +1, Na +1 and O -2.

The phonons here are calculated in the learned interatomic potential that was used for the structure search.

Phonons carry heat in two ways. Each mode travels as a particle until it is scattered, which gives κ = Σ c·v·v·τ/V from its heat capacity c, group velocity v and lifetime τ. Where branches lie closer together than their widths, heat also passes between them like a wave. That second part, the coherence, comes from the terms of the Green–Kubo formula that join two different branches at one wave vector, each weighted by a Lorentzian of their difference in frequency with the sum of their widths. It is negligible in simple crystals, but its share grows with temperature, and it can dominate in large or soft cells. Both need the modes' widths, and so the cubic part of the energy.

## Polymorph S1

The structure (18 atoms in the primitive cell) is at rest in the potential, and its harmonic constants come from a supercell of 2052 atoms.

### How anharmonic it is

Six supercells were drawn at each temperature from the harmonic phonons' own distribution of displacements, with zero-point motion and without modes under 0.3 THz. The measure is the rms of the force that the harmonic constants miss, over the rms of the whole force. The test's supercell is smaller than the phonons', and has harmonic constants of its own. Perturbation theory is taken here to be rough where that passes 0.4.

| T (K) | All atoms | O | Na | Cs |
| --- | --- | --- | --- | --- |
| 100 | 0.218 | 0.219 | 0.218 | 0.203 |
| 300 | 0.311 | 0.320 | 0.299 | 0.346 |
| 600 | 0.430 | 0.445 | 0.405 | 0.496 |

### Third-order force constants

Each atom of the primitive cell was moved by ±0.03 Å along each axis, together with each atom within 5.55 Å of it, in a supercell of 180 atoms. That took 28,440 supercells. From the force F on a third atom, Φ = −[F(+,+) − F(+,−) − F(−,+) + F(−,−)]/(4h²), where h is the step. The constants were kept for the 18,858 ordered sets of three atoms, the first in the primitive cell, that all lie within that range of one another. They should not depend on the order of the three, and averaging over the orders changed them by 2.21%. They should also sum to zero over any one atom, since moving the whole crystal costs nothing. The cut-off breaks that rule slightly, and restoring it changed them by 1.44%.

### Widths

A mode decays into two others, or merges with one, at a rate given by the golden rule, and its width is that rate over 2π. The sum runs over a mesh of 432 wave vectors, of which 56 are distinct, with tetrahedra for the conservation of energy. Natural isotopes add a width that doesn't depend on temperature. Widths here are full widths in THz, and a lifetime is τ = 1/(2π × width). These are the optical modes at Γ. The rule fails for a mode that is wider than its frequency, and overstates the isotopes' width in a flat branch. Modes within 0.005 THz, as those are that symmetry makes equal, share their mean width. No separate long-range electric term is added to the phonons, so the splitting of longitudinal from transverse optical modes is missing at Γ and rough near it.

| Mode | THz | Width at 100 K | 300 K | 600 K | From isotopes | Lifetime at 300 K (ps) |
| --- | --- | --- | --- | --- | --- | --- |
| 4 | 1.09 | 0.0155 | 0.0559 | 0.1146 | 0.0000 | 2.85 |
| 5 | 1.10 | 0.0072 | 0.0309 | 0.0648 | 0.0000 | 5.15 |
| 6 | 1.18 | 0.0057 | 0.0202 | 0.0414 | 0.0000 | 7.89 |
| 7 | 1.18 | 0.0057 | 0.0202 | 0.0414 | 0.0000 | 7.89 |
| 8 | 1.69 | 0.0112 | 0.0461 | 0.0960 | 0.0000 | 3.45 |
| 9 | 1.69 | 0.0112 | 0.0461 | 0.0960 | 0.0000 | 3.45 |
| 10 | 1.80 | 0.0128 | 0.0403 | 0.0813 | 0.0000 | 3.95 |
| 11 | 2.42 | 0.0171 | 0.0834 | 0.1780 | 0.0000 | 1.91 |
| 12 | 2.43 | 0.0164 | 0.0758 | 0.1612 | 0.0000 | 2.10 |
| 13 | 2.51 | 0.0138 | 0.0471 | 0.0962 | 0.0000 | 3.38 |
| 14 | 3.22 | 0.0317 | 0.1737 | 0.3757 | 0.0000 | 0.916 |
| 15 | 3.22 | 0.0317 | 0.1737 | 0.3757 | 0.0000 | 0.916 |
| 16 | 3.71 | 0.0466 | 0.2566 | 0.5496 | 0.0000 | 0.620 |
| 17 | 3.76 | 0.0402 | 0.2282 | 0.4924 | 0.0000 | 0.698 |
| 18 | 3.76 | 0.0402 | 0.2282 | 0.4924 | 0.0000 | 0.698 |
| 19 | 4.10 | 0.0181 | 0.0638 | 0.1308 | 0.0000 | 2.49 |
| 20 | 4.64 | 0.0797 | 0.3950 | 0.8368 | 0.0000 | 0.403 |
| 21 | 5.53 | 0.0287 | 0.1035 | 0.2121 | 0.0000 | 1.54 |
| 22 | 5.71 | 0.0729 | 0.3287 | 0.6898 | 0.0000 | 0.484 |
| 23 | 6.61 | 0.0341 | 0.1348 | 0.2804 | 0.0000 | 1.18 |
| 24 | 6.95 | 0.0548 | 0.1860 | 0.3792 | 0.0005 | 0.853 |
| 25 | 6.95 | 0.0699 | 0.2300 | 0.4672 | 0.0005 | 0.690 |
| 26 | 6.95 | 0.0699 | 0.2300 | 0.4672 | 0.0005 | 0.690 |
| 27 | 6.96 | 0.1010 | 0.3381 | 0.6876 | 0.0004 | 0.470 |
| 28 | 7.18 | 0.0447 | 0.1531 | 0.3138 | 0.0000 | 1.04 |
| 29 | 7.36 | 0.0828 | 0.2231 | 0.4418 | 0.0001 | 0.713 |
| 30 | 7.44 | 0.0534 | 0.1804 | 0.3692 | 0.0000 | 0.882 |
| 31 | 7.44 | 0.0534 | 0.1804 | 0.3692 | 0.0000 | 0.882 |
| 32 | 7.66 | 0.0452 | 0.1354 | 0.2729 | 0.0000 | 1.18 |
| 33 | 7.66 | 0.0452 | 0.1354 | 0.2729 | 0.0000 | 1.18 |
| 34 | 7.86 | 0.0296 | 0.0809 | 0.1611 | 0.0000 | 1.97 |
| 35 | 7.86 | 0.0296 | 0.0809 | 0.1611 | 0.0000 | 1.97 |
| 36 | 8.22 | 0.0863 | 0.2255 | 0.4451 | 0.0002 | 0.705 |
| 37 | 8.22 | 0.0863 | 0.2255 | 0.4451 | 0.0002 | 0.705 |
| 38 | 8.22 | 0.0863 | 0.2255 | 0.4451 | 0.0002 | 0.705 |
| 39 | 8.22 | 0.0863 | 0.2255 | 0.4451 | 0.0002 | 0.705 |
| 40 | 8.47 | 0.1486 | 0.3794 | 0.7468 | 0.0002 | 0.419 |
| 41 | 8.93 | 0.3151 | 0.7903 | 1.5549 | 0.0030 | 0.201 |
| 42 | 8.93 | 0.3151 | 0.7903 | 1.5549 | 0.0030 | 0.201 |
| 43 | 9.02 | 0.2164 | 0.5848 | 1.1647 | 0.0034 | 0.271 |
| 44 | 9.02 | 0.2164 | 0.5848 | 1.1647 | 0.0034 | 0.271 |
| 45 | 9.22 | 0.2261 | 0.5737 | 1.1298 | 0.0028 | 0.276 |
| 46 | 9.22 | 0.2261 | 0.5737 | 1.1298 | 0.0028 | 0.276 |
| 47 | 9.24 | 0.2060 | 0.5184 | 1.0190 | 0.0020 | 0.306 |
| 48 | 9.24 | 0.2060 | 0.5184 | 1.0190 | 0.0020 | 0.306 |
| 49 | 9.68 | 0.1599 | 0.3895 | 0.7619 | 0.0003 | 0.408 |
| 50 | 10.69 | 0.1768 | 0.4130 | 0.8007 | 0.0006 | 0.385 |
| 51 | 11.59 | 0.1970 | 0.4286 | 0.8224 | 0.0005 | 0.371 |
| 52 | 12.28 | 0.2791 | 0.5889 | 1.1232 | 0.0007 | 0.270 |
| 53 | 13.13 | 0.6234 | 1.2701 | 2.4063 | 0.0001 | 0.125 |
| 54 | 13.54 | 0.5449 | 1.0853 | 2.0477 | 0.0001 | 0.147 |

Over the whole mesh at 300 K, with the branches numbered by frequency and the means weighted by heat capacity:

| Branch | Mean THz | Heat capacity (kJ/(m³ K)) | Mean speed (km/s) | Mean width (THz) | Particle conductivity (mW/(m K)) |
| --- | --- | --- | --- | --- | --- |
| 1 | 1.16 | 47.5 | 0.992 | 0.0344 | 116.2 |
| 2 | 1.32 | 47.5 | 1.019 | 0.0301 | 144.7 |
| 3 | 1.73 | 47.3 | 0.825 | 0.0311 | 117.7 |
| 4 | 1.84 | 47.4 | 0.652 | 0.0373 | 59.5 |
| 5 | 2.13 | 47.3 | 0.983 | 0.0507 | 113.2 |
| 6 | 2.36 | 47.2 | 0.772 | 0.0750 | 75.7 |
| 7 | 3.13 | 46.7 | 1.878 | 0.1423 | 154.7 |
| 8 | 3.31 | 46.6 | 1.883 | 0.1612 | 142.3 |
| 9 | 3.53 | 46.5 | 1.980 | 0.1535 | 120.0 |
| 10 | 3.65 | 46.4 | 1.874 | 0.1767 | 98.4 |
| 11 | 3.83 | 46.3 | 1.664 | 0.1858 | 119.6 |
| 12 | 3.96 | 46.2 | 1.505 | 0.1969 | 79.9 |
| 13 | 4.10 | 46.1 | 1.518 | 0.2146 | 64.8 |
| 14 | 4.31 | 45.9 | 1.920 | 0.2032 | 77.8 |
| 15 | 4.57 | 45.7 | 1.620 | 0.2103 | 82.3 |
| 16 | 4.73 | 45.5 | 1.645 | 0.2520 | 66.5 |
| 17 | 4.97 | 45.3 | 1.944 | 0.2135 | 106.8 |
| 18 | 5.17 | 45.1 | 1.890 | 0.2271 | 64.0 |
| 19 | 5.36 | 44.9 | 2.150 | 0.1960 | 75.2 |
| 20 | 5.51 | 44.8 | 1.782 | 0.2289 | 62.3 |
| 21 | 5.91 | 44.4 | 1.353 | 0.1561 | 48.7 |
| 22 | 6.04 | 44.2 | 0.894 | 0.1689 | 18.2 |
| 23 | 6.48 | 43.7 | 1.032 | 0.1392 | 29.9 |
| 24 | 6.61 | 43.5 | 1.111 | 0.1502 | 30.3 |
| 25 | 6.78 | 43.3 | 1.088 | 0.1429 | 31.9 |
| 26 | 6.86 | 43.2 | 1.274 | 0.1343 | 65.5 |
| 27 | 7.08 | 43.0 | 1.335 | 0.1423 | 39.2 |
| 28 | 7.18 | 42.8 | 1.238 | 0.1651 | 28.2 |
| 29 | 7.31 | 42.7 | 1.126 | 0.1498 | 30.2 |
| 30 | 7.51 | 42.4 | 0.877 | 0.1961 | 12.4 |
| 31 | 7.60 | 42.3 | 0.846 | 0.2126 | 11.6 |
| 32 | 7.71 | 42.1 | 0.835 | 0.2227 | 9.3 |
| 33 | 7.79 | 42.0 | 0.841 | 0.2668 | 7.9 |
| 34 | 7.85 | 41.9 | 0.903 | 0.2753 | 9.5 |
| 35 | 8.01 | 41.7 | 0.825 | 0.2668 | 7.4 |
| 36 | 8.14 | 41.6 | 1.117 | 0.2712 | 15.1 |
| 37 | 8.27 | 41.4 | 0.872 | 0.2824 | 8.7 |
| 38 | 8.39 | 41.2 | 0.980 | 0.2930 | 11.2 |
| 39 | 8.53 | 41.0 | 0.711 | 0.3540 | 4.5 |
| 40 | 8.66 | 40.8 | 0.883 | 0.3307 | 9.5 |
| 41 | 8.87 | 40.5 | 0.588 | 0.5048 | 3.9 |
| 42 | 8.93 | 40.4 | 0.490 | 0.5116 | 3.1 |
| 43 | 9.02 | 40.3 | 0.594 | 0.5066 | 2.6 |
| 44 | 9.08 | 40.2 | 0.534 | 0.4653 | 2.6 |
| 45 | 9.16 | 40.1 | 0.387 | 0.4642 | 1.2 |
| 46 | 9.23 | 39.9 | 0.719 | 0.4370 | 5.6 |
| 47 | 9.45 | 39.6 | 1.173 | 0.4235 | 9.3 |
| 48 | 9.68 | 39.3 | 1.110 | 0.4149 | 9.2 |
| 49 | 10.30 | 38.3 | 1.681 | 0.4146 | 17.1 |
| 50 | 10.69 | 37.6 | 1.498 | 0.4589 | 12.2 |
| 51 | 11.32 | 36.6 | 1.948 | 0.5310 | 17.1 |
| 52 | 11.71 | 35.9 | 1.590 | 0.5792 | 11.6 |
| 53 | 12.21 | 35.1 | 1.663 | 0.8119 | 9.6 |
| 54 | 12.58 | 34.4 | 1.983 | 0.9497 | 10.0 |

The heat capacity comes to 2.31 MJ/(m³ K), and the last column to 2.49 W/(m K). The mean mode moves at 1.24 km/s and has a width of 0.26 THz, against a mean spacing between branches of 13.82/54 = 0.26 THz. Weighted by the particle conductivity, the median speed is 2.54 km/s, the median lifetime 1.8 ps and the median mean free path 5.0 nm.

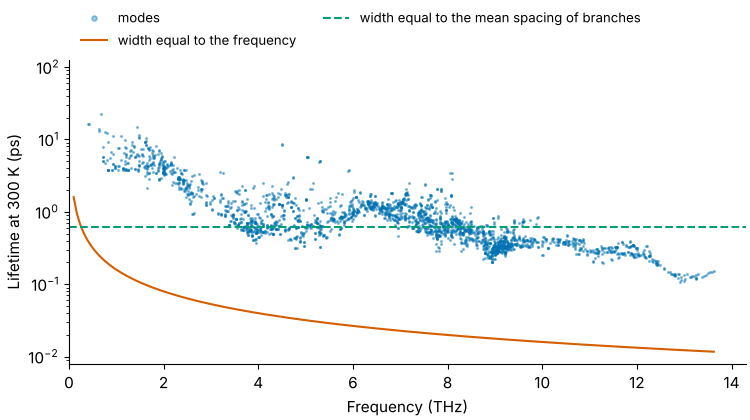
The lifetimes at 300 K of 2,500 modes of S1, picked at random from the mesh's distinct wave vectors. Modes below the dashed line overlap their neighbours, as do some above it where branches crowd. Below the solid line a mode would hardly oscillate, and none of those drawn lies there.

### The conductivity

Conductivities are in W/(m K). x, y and z are the Cartesian axes in which the conventional cell's unit vectors are a = (1.000, 0.000, 0.000), b = (0.000, 1.000, 0.000), c = (0.000, 0.000, 1.000).

| T (K) | xx | yy | zz | yz | xz | xy | Mean as particles | Mean between branches | Mean in total | Width ÷ frequency, capped at 100%, mean by heat capacity |
| --- | --- | --- | --- | --- | --- | --- | --- | --- | --- | --- |
| 50 | 19.451 | 19.451 | 2.332 | 0.000 | 0.000 | 0.000 | 13.643 | 0.102 | 13.744 | 0.3% |
| 100 | 10.878 | 10.878 | 1.078 | 0.000 | 0.000 | 0.000 | 7.370 | 0.241 | 7.611 | 1.0% |
| 150 | 7.516 | 7.516 | 0.830 | 0.000 | 0.000 | 0.000 | 4.928 | 0.360 | 5.288 | 1.7% |
| 200 | 5.838 | 5.838 | 0.752 | 0.000 | 0.000 | 0.000 | 3.709 | 0.435 | 4.143 | 2.5% |
| 300 | 4.149 | 4.149 | 0.702 | 0.000 | 0.000 | 0.000 | 2.486 | 0.514 | 3.000 | 3.8% |
| 400 | 3.289 | 3.289 | 0.687 | 0.000 | 0.000 | 0.000 | 1.870 | 0.552 | 2.422 | 5.2% |
| 500 | 2.766 | 2.766 | 0.681 | 0.000 | 0.000 | 0.000 | 1.498 | 0.573 | 2.071 | 6.5% |
| 600 | 2.411 | 2.411 | 0.679 | 0.000 | 0.000 | 0.000 | 1.250 | 0.584 | 1.834 | 7.8% |
| 750 | 2.051 | 2.051 | 0.676 | 0.000 | 0.000 | 0.000 | 1.001 | 0.592 | 1.593 | 9.8% |
| 900 | 1.805 | 1.805 | 0.673 | 0.000 | 0.000 | 0.000 | 0.834 | 0.594 | 1.428 | 11.8% |

At 300 K the principal values are 0.702, 4.15 and 4.15, and the terms between branches give 17% of the mean. From 300 to 600 K the mean goes as T to the power −0.71, where particles with a classical heat capacity would give −1. The value at 50 K hangs on few modes, and is the least sure.

With the heat capacity C, the mean conductivity gives the diffusivity κ/C, which sets how fast a change of temperature spreads, and the effusivity √(κC), which sets how much heat a surface takes up.

| T (K) | κ (W/(m K)) | C (MJ/(m³ K)) | Diffusivity (mm²/s) | Effusivity (W √s/(m² K)) |
| --- | --- | --- | --- | --- |
| 100 | 7.61 | 1.24 | 6.15 | 3070 |
| 300 | 3.00 | 2.31 | 1.30 | 2630 |
| 600 | 1.83 | 2.51 | 0.731 | 2140 |

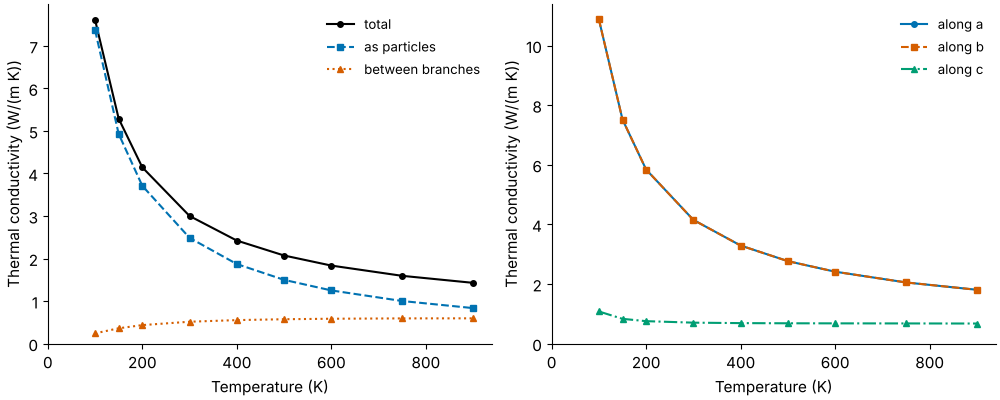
The lattice's thermal conductivity of S1, from the first run (on a mesh, with Lorentzian lines), as the mean over directions with its two parts (left), and in total along the conventional cell's axes (right).

### Which phonons carry it

| Frequency (THz) | Particle conductivity at 300 K (mW/(m K)) |
| --- | --- |
| 0.00 to 0.68 | 85.8 |
| 0.68 to 1.36 | 273.8 |
| 1.36 to 2.04 | 333.2 |
| 2.04 to 2.73 | 171.5 |
| 2.73 to 3.41 | 235.3 |
| 3.41 to 4.09 | 221.4 |
| 4.09 to 4.77 | 323.3 |
| 4.77 to 5.45 | 174.6 |
| 5.45 to 6.13 | 185.1 |
| 6.13 to 6.81 | 118.1 |
| 6.81 to 7.50 | 136.3 |
| 7.50 to 8.18 | 68.5 |
| 8.18 to 8.86 | 40.8 |
| 8.86 to 9.54 | 27.8 |
| 9.54 to 10.22 | 19.1 |
| 10.22 to 10.90 | 21.4 |
| 10.90 to 11.58 | 23.1 |
| 11.58 to 12.27 | 16.2 |
| 12.27 to 12.95 | 8.1 |
| 12.95 to 13.63 | 2.3 |

| Mean free path up to (nm) | Share of the particle conductivity |
| --- | --- |
| 0.24 | 0.3% |
| 0.48 | 1.9% |
| 0.96 | 7.9% |
| 1.9 | 19.8% |
| 3.9 | 39.8% |
| 7.7 | 65.3% |
| 15 | 83.8% |
| 31 | 95.1% |
| 62 | 99.0% |

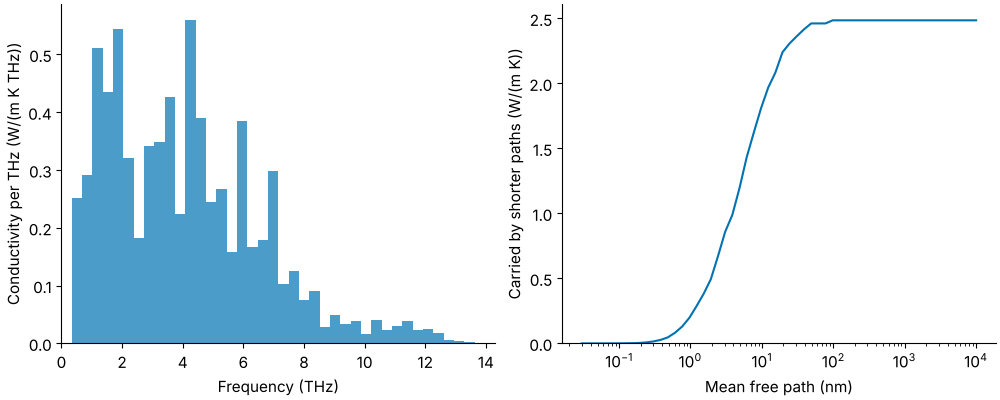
Which phonons of S1 carry the particle part of the conductivity at 300 K, by frequency (left) and accumulated over mean free path (right). Half of it comes from under 3.7 THz, and half from paths shorter than 5.0 nm.

Walls a distance L apart add a rate of about v/L to each mode. This is the mean conductivity with them, taking the terms between branches as unchanged, beside that of an isotopically pure crystal.

| T (K) | Large crystal | L = 10 nm | L = 30 nm | L = 100 nm | L = 1,000 nm | No isotopes |
| --- | --- | --- | --- | --- | --- | --- |
| 100 | 7.61 | 2.63 | 4.24 | 5.87 | 7.34 | 7.61 |
| 300 | 3.00 | 2.10 | 2.54 | 2.82 | 2.98 | 3.00 |
| 600 | 1.83 | 1.54 | 1.70 | 1.79 | 1.83 | 1.83 |

### Convergence

At 300 K, as means over directions in W/(m K):

| Run | Wave vectors | Range of the constants (Å) | As particles | Between branches | Total |
| --- | --- | --- | --- | --- | --- |
| Main | 432 | 5.55 | 2.486 | 0.514 | 3.000 |
| Coarser mesh | 162 | 5.55 | 2.489 | 0.464 | 2.953 |
| Coarser mesh and shorter range | 162 | 4.55 | 2.531 | 0.464 | 2.994 |

The bar below also uses the test against r²SCAN+rVV10 that was made for the thermal expansion, in which the potential's harmonic forces were 1.00 times DFT's, and its anharmonic ones 0.94 times.

The runs' differences give an error bar on the mean at 300 K. Where the finer mesh gives more, what a mesh misses is taken to go as its spacing. The particle part goes as the harmonic constants to the power 3.5, over the square of the cubic ones, and the coherence roughly as the root of the harmonic ones. Scaling each set to match DFT's forces gives the last two rows.

| Source | Arithmetic | Change (W/(m K)) |
| --- | --- | --- |
| Mesh, carried on to an endless one | (3.000 − 2.953)/(∛(432/162) − 1) | 0.122 |
| Range of the constants | 2.994 − 2.953 | 0.041 |
| The potential against DFT, in the particle part | 2.486 × (0.94²/1.00^3.5 − 1) | −0.289 |
| The potential against DFT, in the coherence | 0.514 × (1/√1.00 − 1) | 0.000 |

The root of the sum of their squares is 0.316 W/(m K).

A finite mesh misses the longest sound waves, and relaxation times treat collisions that keep the crystal momentum as if they resisted the flow. Both tend to make the value too low, and leaving out four-phonon scattering and defects makes it too high.

## The polymorph's values

At 300 K the mean is 3.0 ± 0.3 W/(m K). That bar is the mean's alone, and covers the mesh and the range of the third-order constants, and the potential's difference from DFT. It doesn't cover the harmonic supercell's size, four-phonon scattering, the shift of frequencies with temperature or defects, which may matter more.

At 300 K S1 conducts 4.15, 4.15 and 0.702 W/(m K) along its conventional axes a, b and c. Half of its particle part comes from mean free paths under 5.0 nm, and grains of 30 nm would bring the mean down to 2.54 W/(m K).

A screw axis or glide plane pairs bands on the zone's faces. Where the mesh has points there, their heat can be counted as coherence, so that share may be too high and the particle part too low. The total is hardly affected, but the figures for grains and free paths rest on the particle part. In S1 43% of the rms force at 600 K isn't harmonic, so its values at that temperature and above are rough. No separate long-range electric term is added to the phonons, so the splitting of longitudinal from transverse optical modes is missing at Γ and rough near it. The values are for a perfect crystal, and assume that the phase survives at each temperature.


Relaxed in the learned potential, S1 has the same structure as S18, with no atom over 0.01 Å from its counterpart. So these values
  are that one structure's, and can't tell those polymorphs apart.



Further known sources of error: the mesh of k-points or wave vectors.